# Bound pairs of defects: RbXeF3, polymorph S2

The nominal charges in RbXeF3 are Rb +1, Xe +2 and F -1.

Defects of opposite charge attract, and two antisites that undo each other can sit side by side. So the cheapest neutral exchanges or pairs of vacancies were put in one cell and relaxed, the first on its chosen site and the second on the nearest site of its kind. A vacancy near its own interstitial wasn't tried. Such a pair may heal, but where it doesn't it can be much cheaper than the two apart. Such a cell is neutral, but its dipole still meets its images. That is taken away as for two point charges, of the size that the two have when apart, in the static permittivity, and half of it joins the error bar, taken at their nominal charges if those are larger.

The supercell of 80 atoms, the settings of VASP's r²SCAN+rVV10, the formation energy and the crystal's chemical potentials are those of the native point defects. There the perfect cell's energy was −844.4837 eV, and HSE06's band edges gave E_v = −4.585 eV and a gap of 2.90 eV.

## The Rb-on-Xe antisite with the Xe-on-Rb antisite

The two sites are 4.15 Å apart in the perfect crystal. VASP printed this energy after each step of the relaxation, in eV, and then these last iterations.

```
   1 F= -.84031522E+03 E0= -.84030757E+03  d E =-.153069E-01
   1 F= -.84173797E+03 E0= -.84173263E+03  d E =-.841738E+03
   2 F= -.84133077E+03 E0= -.84133073E+03  d E =-.841331E+03
   3 F= -.84200715E+03 E0= -.84200653E+03  d E =-.842007E+03
   4 F= -.84200367E+03 E0= -.84200367E+03  d E =-.842004E+03
   5 F= -.84214919E+03 E0= -.84214919E+03  d E =-.842149E+03
   6 F= -.84208549E+03 E0= -.84208549E+03  d E =-.842085E+03
   7 F= -.84221328E+03 E0= -.84221328E+03  d E =-.842213E+03
   8 F= -.84223456E+03 E0= -.84223456E+03  d E =-.842235E+03
   9 F= -.84223173E+03 E0= -.84223173E+03  d E =-.842232E+03
  10 F= -.84228521E+03 E0= -.84228521E+03  d E =-.842285E+03
  11 F= -.84251521E+03 E0= -.84251521E+03  d E =-.842515E+03
  12 F= -.84239105E+03 E0= -.84239105E+03  d E =-.842391E+03
  13 F= -.84263386E+03 E0= -.84263386E+03  d E =-.842634E+03
  14 F= -.84279680E+03 E0= -.84279680E+03  d E =-.842797E+03
  15 F= -.84255415E+03 E0= -.84255415E+03  d E =-.842554E+03
  16 F= -.84284778E+03 E0= -.84284778E+03  d E =-.842848E+03
  17 F= -.84283437E+03 E0= -.84283437E+03  d E =-.842834E+03
  18 F= -.84288474E+03 E0= -.84288474E+03  d E =-.842885E+03
  19 F= -.84289881E+03 E0= -.84289881E+03  d E =-.842899E+03
  20 F= -.84296174E+03 E0= -.84296174E+03  d E =-.842962E+03
  21 F= -.84292645E+03 E0= -.84292645E+03  d E =-.842926E+03
  22 F= -.84300095E+03 E0= -.84300095E+03  d E =-.843001E+03
  23 F= -.84298520E+03 E0= -.84298520E+03  d E =-.842985E+03
  24 F= -.84301393E+03 E0= -.84301393E+03  d E =-.843014E+03
  25 F= -.84295899E+03 E0= -.84295899E+03  d E =-.842959E+03
  26 F= -.84301920E+03 E0= -.84301920E+03  d E =-.843019E+03
  27 F= -.84301379E+03 E0= -.84301379E+03  d E =-.843014E+03
  28 F= -.84300666E+03 E0= -.84300666E+03  d E =-.843007E+03
  29 F= -.84298709E+03 E0= -.84298709E+03  d E =-.842987E+03
  30 F= -.84301777E+03 E0= -.84301777E+03  d E =-.843018E+03
  31 F= -.84282094E+03 E0= -.84282094E+03  d E =-.842821E+03
   1 F= -.84301841E+03 E0= -.84301841E+03  d E =-.518406E-23

       N       E                     dE             d eps       ncg     rms          rms(c)
DAV:   1    -0.843018298930E+03   -0.84302E+03   -0.40297E-03   416   0.236E-01    0.423E-02
DAV:   2    -0.843018369248E+03   -0.70319E-04   -0.66008E-04   320   0.173E-01    0.436E-02
DAV:   3    -0.843018406973E+03   -0.37725E-04   -0.40251E-04   336   0.115E-01
   1 F= -.84301841E+03 E0= -.84301841E+03  d E =-.518406E-23

  free  energy   TOTEN  =      -843.01840697 eV
  energy  without entropy=     -843.01840697  energy(sigma->0) =     -843.01840697
```

With the other k-point the same atoms gave this.

```
   1 F= -.84315651E+03 E0= -.84315651E+03  d E =-.237414E-29
```

Among the native defects, the two relaxed states gave these values.

| State | E_defect − E_perfect (eV) | Far atoms' constant (V) | E_corr (eV) | E_f against the pure elements, at E_F = 0 (eV) |
|---|---|---|---|---|
| Rb-on-Xe antisite at −1 | 2.358 | 0.022 | 0.329 | −2.61 |
| Xe-on-Rb antisite at +1 | −0.847 | −0.015 | 0.322 | 4.78 |

The pair's cell lies −843.0184 − (−844.4837) = 1.465 eV from the perfect one, and its largest force ended at 0.209 eV/Å. The relaxation and the second sampling of k took 99 min of wall time on 16 CPU cores. Far apart the two are cheapest at charges −1 and +1, where they cost (2.358) + (0.329) + (−0.847) + (0.322) = 2.162 eV, counting each one's difference and its correction. Two such point charges attract by 0.648 eV among their images and by 0.628 eV alone, so +0.020 eV is added to the pair's cell. Their binding energy is 2.162 − (1.485) = 0.68 ± 0.17 eV, where a positive value means that they attract. The error bar covers the k-points, the corrections and the three relaxations, and leaves out strain between images and the functional. An exchange adds and removes nothing, so the pair costs 1.49 eV under any conditions.

At the undoped crystal's Fermi level at 600 K a lone defect can take another charge. In their lowest charges there, the two cost 1.80 eV when fixed by the rival phases, so against those the neutral pair is bound by 0.31 eV. A charged pair wasn't tried, and could bind more.

## The F vacancy with the Rb vacancy

The two sites are 2.78 Å apart in the perfect crystal. VASP printed this energy after each step of the relaxation, in eV, and then these last iterations.

```
   1 F= -.82030283E+03 E0= -.82030283E+03  d E =-.115641E-12
   1 F= -.82057061E+03 E0= -.82057061E+03  d E =-.820571E+03
   2 F= -.82086407E+03 E0= -.82086407E+03  d E =-.820864E+03
   3 F= -.82082598E+03 E0= -.82082598E+03  d E =-.820826E+03
   4 F= -.82092850E+03 E0= -.82092850E+03  d E =-.820929E+03
   5 F= -.82085854E+03 E0= -.82085854E+03  d E =-.820859E+03
   6 F= -.82094680E+03 E0= -.82094680E+03  d E =-.820947E+03
   7 F= -.82088178E+03 E0= -.82088178E+03  d E =-.820882E+03
   8 F= -.82095825E+03 E0= -.82095825E+03  d E =-.820958E+03
   9 F= -.82093374E+03 E0= -.82093374E+03  d E =-.820934E+03
  10 F= -.82096369E+03 E0= -.82096369E+03  d E =-.820964E+03
  11 F= -.82094766E+03 E0= -.82094766E+03  d E =-.820948E+03
  12 F= -.82096089E+03 E0= -.82096089E+03  d E =-.820961E+03
  13 F= -.82093375E+03 E0= -.82093375E+03  d E =-.820934E+03
  14 F= -.82096700E+03 E0= -.82096700E+03  d E =-.820967E+03
  15 F= -.82095010E+03 E0= -.82095010E+03  d E =-.820950E+03
  16 F= -.82096530E+03 E0= -.82096530E+03  d E =-.820965E+03
  17 F= -.82094414E+03 E0= -.82094414E+03  d E =-.820944E+03
   1 F= -.82096536E+03 E0= -.82096536E+03  d E =-.109156E-33

       N       E                     dE             d eps       ncg     rms          rms(c)
...
DAV:   4    -0.820977391947E+03   -0.29206E-01   -0.69914E-01   904   0.190E+00    0.736E-01
DAV:   5    -0.820970342084E+03    0.70499E-02   -0.84633E-02   920   0.720E-01    0.364E-01
DAV:   6    -0.820968420273E+03    0.19218E-02   -0.12979E-02   960   0.367E-01    0.235E-01
DAV:   7    -0.820965286104E+03    0.31342E-02   -0.66847E-03   936   0.417E-01    0.771E-02
DAV:   8    -0.820965402998E+03   -0.11689E-03   -0.57163E-03   832   0.211E-01    0.766E-02
DAV:   9    -0.820965364100E+03    0.38898E-04   -0.54793E-04   464   0.813E-02
   1 F= -.82096536E+03 E0= -.82096536E+03  d E =-.109156E-33

  free  energy   TOTEN  =      -820.96536410 eV
  energy  without entropy=     -820.96536410  energy(sigma->0) =     -820.96536410
```

With the other k-point the same atoms gave this.

```
   1 F= -.82117471E+03 E0= -.82117471E+03  d E =-.137379E-28
```

Among the native defects, the two relaxed states gave these values.

| State | E_defect − E_perfect (eV) | Far atoms' constant (V) | E_corr (eV) | E_f against the pure elements, at E_F = 0 (eV) |
|---|---|---|---|---|
| F vacancy at +1 | 7.541 | 0.046 | 0.261 | 0.36 |
| Rb vacancy at −1 | 16.190 | 0.002 | 0.309 | 7.45 |

The pair's cell lies −820.9654 − (−844.4837) = 23.518 eV from the perfect one, and its largest force ended at 0.116 eV/Å. The relaxation and the second sampling of k took 34 min of wall time on 16 CPU cores. Far apart the two are cheapest at charges +1 and −1, where they cost (7.541) + (0.261) + (16.190) + (0.309) = 24.301 eV, counting each one's difference and its correction. Two such point charges attract by 0.986 eV among their images and by 0.946 eV alone, so +0.040 eV is added to the pair's cell. Their binding energy is 24.301 − (23.559) = 0.74 ± 0.11 eV, where a positive value means that they attract. The error bar covers the k-points, the corrections and the three relaxations, and leaves out strain between images and the functional. With the removed atoms returned to their reservoirs, the pair costs 1.45 eV when fixed by the rival phases.

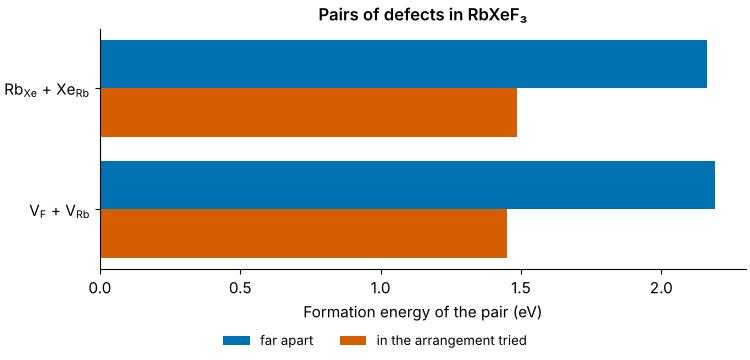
Each neutral pair's formation energy with its two defects far apart, and with the second on the nearest site of its kind to the first one's chosen site, which needn't be the closest pair in the crystal. The difference is their binding energy. A subscript is the site.

One arrangement of each pair was tried: the first defect on its chosen site, and the second on the nearest to that, which needn't be its own best. Another may bind more strongly.
